# The search for the structures of K4TlSb6AuO18

The nominal charges in K4TlSb6AuO18 are K +1, Tl +1, Sb +5, Au +1 and O -2. A search relaxed 36724 starts, in cells of up to 60 atoms, and found 3735 distinct states, numbered from the lowest. These energies come from a learned interatomic potential, not from DFT, and are for static structures at zero pressure. They are in meV per atom above the lowest state. A structure is given by its space group, its conventional cell in Å and degrees, and one atom of each site, with its Wyckoff position and fractional coordinates. Wave vectors and meshes refer to the primitive cell that was calculated, which isn't always the one printed. An atom's neighbours are those within 1.2 times the distance of its nearest, with each distance scaled by the two atoms' covalent radii, and any within the sum of those radii.

## The course of the search

Of the states, 216 lie within 5 meV/atom of the lowest, 426 within 10, 2090 within 25, 2334 within 50 and 2377 within 100. After the first search, 3 more lineages each began from starts of their own, and then all were merged. Before the merger the first search ended at 0.0 meV/atom, and the others at +0.1, +0.7 and +0.7. No start reached the lowest state directly: it came from changing or reordering another. Within 50 meV/atom of it, starts reached 2334 states, 1601 of them only once and 283 twice. By the Chao1 estimate about 4510 more in that range were missed.

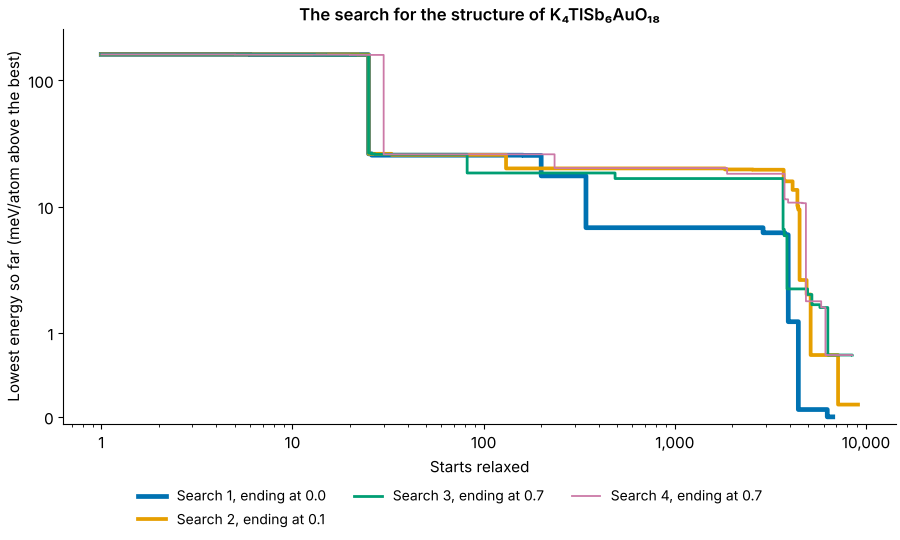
The lowest energy against the number of starts in 4 independent searches, which ended at 0.0, 0.1, 0.7 and 0.7 meV/atom above the lowest state. They were then merged, and 3,960 more starts, not shown, found nothing lower. The energy axis is linear up to 1 meV/atom and logarithmic above.

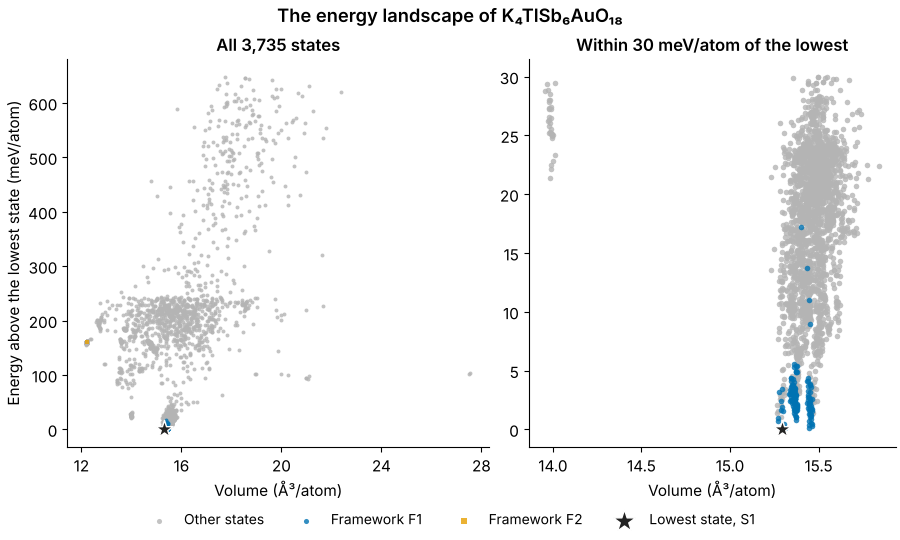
The energy and volume of the 3,735 states that the search relaxed fully, of which 2,260 lie within 30 meV/atom of the lowest. The lowest, S1, has space group P1 and 15.29 Å³/atom. Only the lower starts were followed to the end, so high states are under-counted. A framework's colour marks any state that loosely matches its geometry, in a cell of any size.

## The low-lying structures

S1, with 60 atoms in the cell that was calculated:
P1; a 9.232, b 9.264, c 12.690, α 83.1, β 77.2, γ 60.1
K 0.923 0.496 0.989
K 0.640 0.322 0.537
K 0.993 0.330 0.464
K 0.331 0.663 0.461
K 0.975 0.664 0.538
K 0.663 0.992 0.463
K 0.236 0.101 0.993
K 0.303 0.995 0.538
Tl 0.452 0.670 0.040
Tl 0.518 0.303 0.965
Sb 0.243 0.327 0.737
Sb 0.054 0.001 0.260
Sb 0.907 0.328 0.746
Sb 0.388 0.003 0.256
Sb 0.577 0.658 0.743
Sb 0.391 0.330 0.259
Sb 0.245 0.654 0.748
Sb 0.725 0.329 0.253
Sb 0.909 0.996 0.747
Sb 0.727 0.660 0.259
Sb 0.570 0.991 0.746
Sb 0.059 0.659 0.253
Au 0.042 0.869 0.003
Au 0.690 0.901 0.004
O 0.007 0.871 0.165
O 0.959 0.203 0.167
O 0.287 0.921 0.171
O 0.004 0.127 0.655
O 0.736 0.458 0.652
O 0.067 0.394 0.649
O 0.826 0.130 0.348
O 0.094 0.796 0.345
O 0.164 0.062 0.351
O 0.753 0.531 0.833
O 0.805 0.196 0.835
O 0.088 0.253 0.831
O 0.337 0.206 0.168
O 0.291 0.537 0.169
O 0.620 0.256 0.167
O 0.337 0.464 0.648
O 0.068 0.794 0.661
O 0.398 0.731 0.655
O 0.162 0.463 0.349
O 0.432 0.127 0.349
O 0.498 0.398 0.349
O 0.086 0.862 0.840
O 0.143 0.524 0.832
O 0.426 0.575 0.833
O 0.675 0.539 0.166
O 0.624 0.871 0.165
O 0.954 0.589 0.167
O 0.673 0.793 0.653
O 0.406 0.126 0.648
O 0.736 0.055 0.658
O 0.498 0.799 0.344
O 0.763 0.459 0.348
O 0.832 0.730 0.348
O 0.417 0.196 0.831
O 0.468 0.863 0.833
O 0.748 0.920 0.841
K has 5 or 6 O at 2.54–3.01 Å; Tl has 5 O at 2.56–3.05 Å; Sb has 6 O at 1.96–2.06 Å; Au has 2 O at 2.01–2.03 Å.
Volume 15.29 Å³/atom. Energy 0.0 meV/atom.
By those neighbours, the K polyhedra share corners and edges with one another and form isolated groups and sheets; the Tl polyhedra share corners with one another and form isolated groups; the Sb polyhedra share edges with one another and form sheets; no two Au share an anion. All the bonds between cations and anions together form a three-dimensional network.

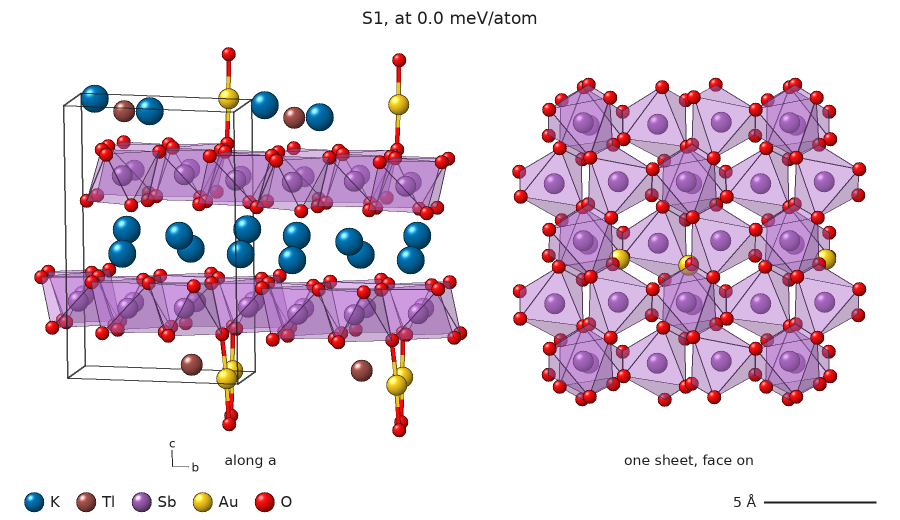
S1, at 0.0 meV/atom, seen along a (left) and as one sheet, face on (right), with its conventional cell outlined. Polyhedra are drawn round Sb, and the bonds of K and Tl are left out.

S2, with 60 atoms in the cell that was calculated:
P1; a 9.229, b 9.256, c 12.836, α 83.8, β 77.1, γ 60.1
K 0.582 0.489 0.009
K 0.033 0.325 0.461
K 0.668 0.335 0.539
K 0.866 0.670 0.969
K 0.182 0.312 0.028
K 0.344 0.990 0.541
K 0.666 0.099 0.007
K 0.707 0.989 0.460
Tl 0.010 0.658 0.557
Tl 0.359 0.665 0.444
Sb 0.429 0.327 0.256
Sb 0.940 0.001 0.747
Sb 0.766 0.328 0.248
Sb 0.607 0.002 0.751
Sb 0.766 0.659 0.248
Sb 0.276 0.329 0.751
Sb 0.100 0.654 0.244
Sb 0.942 0.328 0.754
Sb 0.094 0.999 0.248
Sb 0.610 0.658 0.747
Sb 0.437 0.993 0.248
Sb 0.279 0.657 0.754
Au 0.088 0.874 0.997
Au 0.409 0.895 0.996
O 0.122 0.872 0.838
O 0.834 0.202 0.838
O 0.788 0.920 0.835
O 0.867 0.128 0.340
O 0.806 0.460 0.340
O 0.536 0.399 0.343
O 0.042 0.129 0.660
O 0.101 0.792 0.667
O 0.768 0.066 0.657
O 0.719 0.531 0.159
O 0.998 0.199 0.161
O 0.659 0.254 0.165
O 0.452 0.200 0.842
O 0.171 0.534 0.841
O 0.117 0.258 0.841
O 0.197 0.460 0.340
O 0.143 0.792 0.329
O 0.869 0.735 0.334
O 0.374 0.459 0.662
O 0.436 0.127 0.660
O 0.102 0.398 0.660
O 0.046 0.867 0.157
O 0.332 0.526 0.162
O 0.997 0.580 0.157
O 0.783 0.538 0.838
O 0.504 0.868 0.839
O 0.456 0.585 0.839
O 0.534 0.792 0.338
O 0.472 0.124 0.344
O 0.208 0.058 0.336
O 0.701 0.798 0.663
O 0.775 0.458 0.658
O 0.433 0.733 0.661
O 0.388 0.196 0.163
O 0.666 0.863 0.159
O 0.331 0.920 0.156
K has 5 or 6 O at 2.56–3.04 Å; Tl has 3 O at 2.46–2.57 Å; Sb has 6 O at 1.96–2.05 Å; Au has 2 O at 2.00–2.01 Å.
Volume 15.44 Å³/atom. Energy +0.1 meV/atom.
By those neighbours, the K polyhedra share corners and edges with one another and form chains and sheets; no two Tl share an anion; the Sb polyhedra share edges with one another and form sheets; no two Au share an anion. All the bonds between cations and anions together form a three-dimensional network.

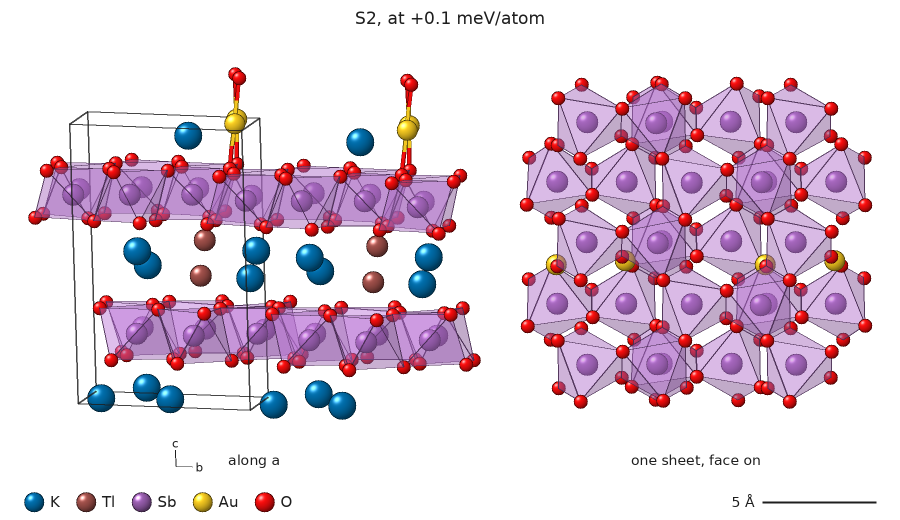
S2, at +0.1 meV/atom, seen along a (left) and as one sheet, face on (right), with its conventional cell outlined. Polyhedra are drawn round Sb, and the bonds of K and Tl are left out.

S3, with 60 atoms in the cell that was calculated:
P1; a 9.227, b 9.267, c 12.821, α 97.1, β 97.8, γ 119.8
K 0.845 0.014 0.741
K 0.254 0.028 0.286
K 0.895 0.665 0.214
K 0.911 0.352 0.285
K 0.555 0.987 0.209
K 0.586 0.681 0.289
K 0.402 0.184 0.721
K 0.222 0.327 0.212
Tl 0.135 0.423 0.728
Tl 0.408 0.846 0.792
Sb 0.149 0.925 0.002
Sb 0.485 0.257 0.007
Sb 0.658 0.421 0.497
Sb 0.319 0.425 0.493
Sb 0.814 0.255 0.001
Sb 0.149 0.586 0.010
Sb 0.324 0.759 0.492
Sb 0.997 0.765 0.499
Sb 0.480 0.583 0.004
Sb 0.821 0.927 0.009
Sb 0.986 0.086 0.484
Sb 0.654 0.089 0.494
Au 0.962 0.631 0.752
Au 0.613 0.608 0.752
O 0.587 0.490 0.098
O 0.993 0.354 0.918
O 0.612 0.250 0.584
O 0.986 0.967 0.916
O 0.360 0.593 0.402
O 0.428 0.333 0.407
O 0.650 0.218 0.097
O 0.319 0.554 0.100
O 0.560 0.530 0.589
O 0.038 0.684 0.914
O 0.221 0.250 0.579
O 0.762 0.595 0.412
O 0.315 0.154 0.097
O 0.655 0.686 0.913
O 0.274 0.582 0.580
O 0.649 0.294 0.913
O 0.022 0.920 0.398
O 0.086 0.656 0.405
O 0.650 0.815 0.094
O 0.244 0.820 0.094
O 0.233 0.871 0.583
O 0.708 0.017 0.916
O 0.898 0.586 0.590
O 0.421 0.927 0.400
O 0.978 0.487 0.097
O 0.323 0.020 0.915
O 0.949 0.923 0.580
O 0.327 0.645 0.924
O 0.691 0.259 0.403
O 0.751 0.990 0.396
O 0.985 0.887 0.097
O 0.915 0.157 0.097
O 0.892 0.193 0.577
O 0.374 0.352 0.916
O 0.561 0.915 0.581
O 0.090 0.258 0.396
K has 5 or 6 O at 2.55–3.06 Å; Tl has 5 O at 2.52–3.05 Å; Sb has 6 O at 1.96–2.06 Å; Au has 2 O at 2.02–2.03 Å.
Volume 15.31 Å³/atom. Energy +0.1 meV/atom.
By those neighbours, the K polyhedra share edges with one another and form isolated groups and sheets; the Tl polyhedra share edges with one another and form isolated groups; the Sb polyhedra share edges with one another and form sheets; no two Au share an anion. All the bonds between cations and anions together form a three-dimensional network.

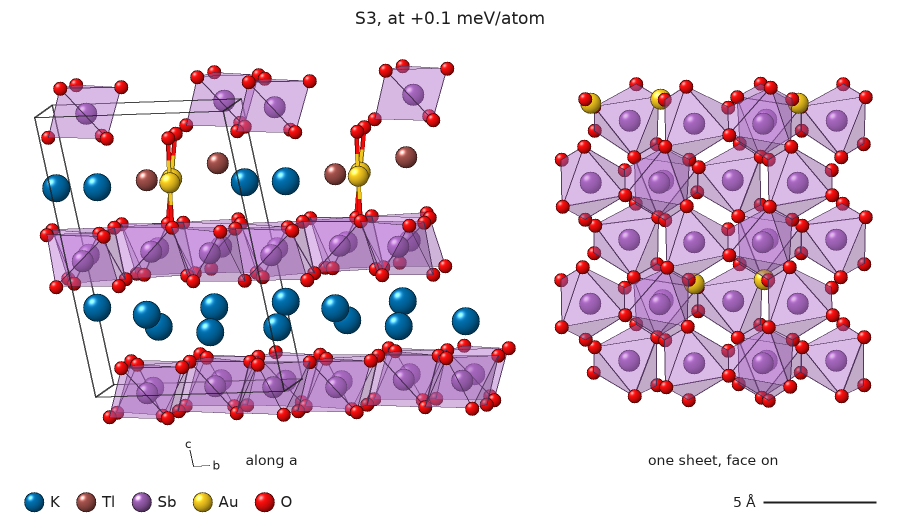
S3, at +0.1 meV/atom, seen along a (left) and as one sheet, face on (right), with its conventional cell outlined. Polyhedra are drawn round Sb, and the bonds of K and Tl are left out.

S4, with 60 atoms in the cell that was calculated:
P1; a 9.225, b 9.259, c 12.843, α 84.1, β 77.2, γ 60.1
K 0.579 0.492 0.010
K 0.037 0.321 0.460
K 0.667 0.335 0.539
K 0.864 0.671 0.970
K 0.009 0.658 0.544
K 0.179 0.313 0.028
K 0.664 0.101 0.007
K 0.700 0.994 0.460
Tl 0.364 0.674 0.444
Tl 0.337 0.988 0.556
Sb 0.429 0.330 0.256
Sb 0.939 0.999 0.748
Sb 0.766 0.330 0.247
Sb 0.606 0.000 0.751
Sb 0.766 0.660 0.248
Sb 0.273 0.329 0.752
Sb 0.099 0.657 0.246
Sb 0.941 0.329 0.755
Sb 0.093 0.001 0.248
Sb 0.611 0.657 0.747
Sb 0.438 0.996 0.247
Sb 0.276 0.657 0.755
Au 0.087 0.873 0.999
Au 0.408 0.896 0.996
O 0.120 0.871 0.840
O 0.833 0.202 0.838
O 0.787 0.919 0.836
O 0.866 0.131 0.340
O 0.807 0.461 0.339
O 0.537 0.402 0.342
O 0.042 0.127 0.661
O 0.101 0.792 0.667
O 0.767 0.065 0.657
O 0.722 0.531 0.157
O 0.998 0.199 0.160
O 0.658 0.257 0.163
O 0.451 0.200 0.841
O 0.169 0.534 0.843
O 0.116 0.258 0.842
O 0.198 0.464 0.343
O 0.138 0.797 0.333
O 0.870 0.733 0.337
O 0.373 0.458 0.663
O 0.434 0.125 0.661
O 0.101 0.396 0.661
O 0.047 0.868 0.159
O 0.331 0.529 0.164
O 0.998 0.583 0.158
O 0.782 0.537 0.839
O 0.502 0.868 0.839
O 0.455 0.585 0.838
O 0.534 0.792 0.334
O 0.477 0.126 0.340
O 0.208 0.062 0.333
O 0.700 0.798 0.663
O 0.774 0.457 0.659
O 0.430 0.733 0.663
O 0.385 0.200 0.162
O 0.668 0.865 0.159
O 0.331 0.919 0.156
K has 5 or 6 O at 2.56–3.07 Å (uncounted ones from 3.13); Tl has 3 O at 2.46–2.52 Å; Sb has 6 O at 1.95–2.05 Å; Au has 2 O at 2.00–2.01 Å.
Volume 15.46 Å³/atom. Energy +0.3 meV/atom.
By those neighbours, the K polyhedra share corners and edges with one another and form chains and sheets; no two Tl share an anion; the Sb polyhedra share edges with one another and form sheets; no two Au share an anion. All the bonds between cations and anions together form a three-dimensional network.

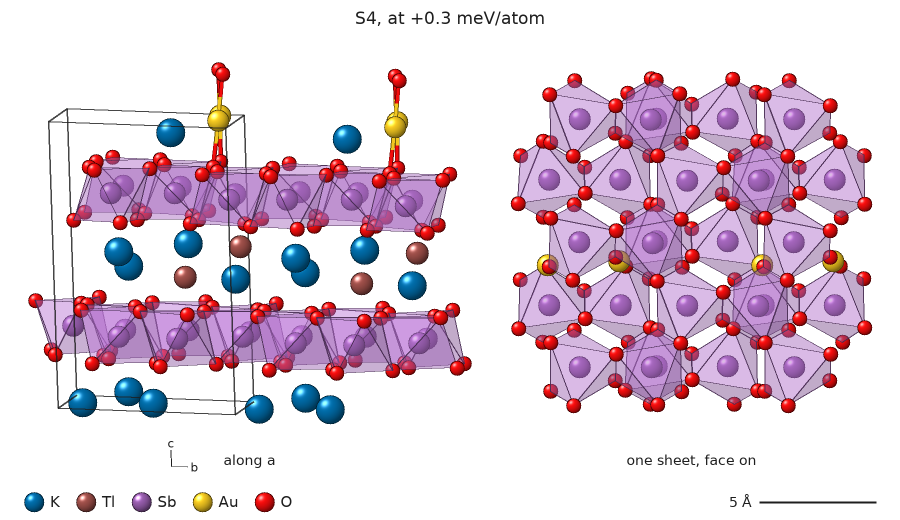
S4, at +0.3 meV/atom, seen along a (left) and as one sheet, face on (right), with its conventional cell outlined. Polyhedra are drawn round Sb, and the bonds of K and Tl are left out.

S5, with 60 atoms in the cell that was calculated:
P1; a 9.229, b 9.256, c 12.827, α 83.9, β 77.3, γ 60.1
K 0.452 0.399 0.243
K 0.677 0.220 0.793
K 0.368 0.790 0.243
K 0.365 0.556 0.712
K 0.852 0.575 0.222
K 0.000 0.561 0.790
K 0.687 0.892 0.710
K 0.167 0.218 0.282
Tl 0.037 0.222 0.693
Tl 0.319 0.901 0.804
Sb 0.932 0.233 0.007
Sb 0.269 0.228 0.003
Sb 0.425 0.228 0.504
Sb 0.429 0.883 0.499
Sb 0.268 0.558 0.003
Sb 0.604 0.558 0.995
Sb 0.759 0.557 0.499
Sb 0.756 0.228 0.499
Sb 0.596 0.895 0.003
Sb 0.938 0.890 0.003
Sb 0.095 0.884 0.503
Sb 0.093 0.557 0.496
Au 0.945 0.014 0.254
Au 0.625 0.992 0.254
O 0.498 0.094 0.912
O 0.373 0.634 0.087
O 0.253 0.349 0.412
O 0.986 0.020 0.095
O 0.603 0.759 0.587
O 0.332 0.089 0.585
O 0.226 0.428 0.911
O 0.560 0.763 0.907
O 0.533 0.018 0.412
O 0.701 0.361 0.090
O 0.244 0.968 0.415
O 0.600 0.157 0.593
O 0.164 0.152 0.918
O 0.702 0.968 0.095
O 0.582 0.684 0.408
O 0.314 0.357 0.093
O 0.931 0.091 0.588
O 0.664 0.425 0.591
O 0.825 0.830 0.915
O 0.836 0.427 0.911
O 0.864 0.351 0.411
O 0.035 0.688 0.089
O 0.579 0.300 0.414
O 0.935 0.486 0.590
O 0.496 0.489 0.908
O 0.037 0.306 0.093
O 0.912 0.015 0.414
O 0.646 0.691 0.087
O 0.260 0.429 0.593
O 0.992 0.757 0.590
O 0.892 0.094 0.921
O 0.166 0.760 0.911
O 0.199 0.685 0.411
O 0.368 0.024 0.092
O 0.918 0.625 0.408
O 0.269 0.816 0.591
K has 5 or 6 O at 2.55–3.04 Å; Tl has 3 O at 2.46–2.54 Å; Sb has 6 O at 1.96–2.06 Å; Au has 2 O at 2.00–2.01 Å.
Volume 15.45 Å³/atom. Energy +0.3 meV/atom.
By those neighbours, the K polyhedra share corners and edges with one another and form chains and sheets; no two Tl share an anion; the Sb polyhedra share edges with one another and form sheets; no two Au share an anion. All the bonds between cations and anions together form a three-dimensional network.

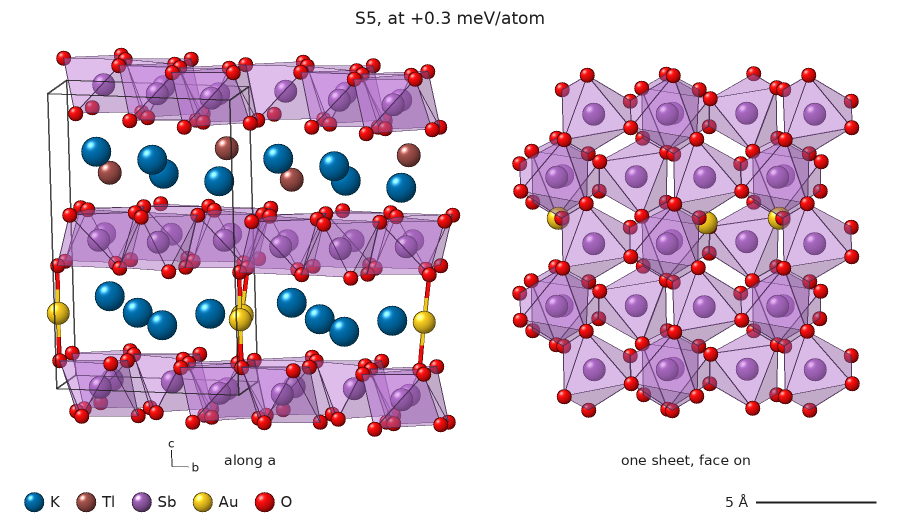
S5, at +0.3 meV/atom, seen along a (left) and as one sheet, face on (right), with its conventional cell outlined. Polyhedra are drawn round Sb, and the bonds of K and Tl are left out.

S6, with 60 atoms in the cell that was calculated:
P1; a 9.226, b 9.258, c 12.947, α 75.4, β 82.1, γ 60.1
K 0.676 0.961 0.543
K 0.945 0.976 0.010
K 0.668 0.327 0.461
K 0.338 0.150 0.028
K 0.673 0.811 0.970
K 0.019 0.651 0.457
K 0.863 0.368 0.006
K 0.011 0.292 0.540
Tl 0.345 0.992 0.446
Tl 0.341 0.633 0.555
Sb 0.674 0.557 0.747
Sb 0.012 0.058 0.255
Sb 0.669 0.225 0.755
Sb 0.007 0.395 0.248
Sb 0.338 0.226 0.751
Sb 0.681 0.727 0.248
Sb 0.334 0.898 0.754
Sb 0.681 0.060 0.248
Sb 0.002 0.899 0.748
Sb 0.352 0.390 0.249
Sb 0.005 0.555 0.751
Sb 0.347 0.733 0.244
Au 0.442 0.598 0.997
Au 0.121 0.577 0.997
O 0.142 0.890 0.162
O 0.814 0.162 0.164
O 0.087 0.220 0.163
O 0.869 0.128 0.659
O 0.542 0.188 0.661
O 0.600 0.458 0.661
O 0.877 0.958 0.343
O 0.218 0.899 0.339
O 0.941 0.231 0.344
O 0.465 0.268 0.842
O 0.800 0.989 0.839
O 0.749 0.325 0.837
O 0.810 0.555 0.158
O 0.479 0.837 0.157
O 0.756 0.887 0.160
O 0.538 0.791 0.666
O 0.210 0.851 0.663
O 0.266 0.127 0.663
O 0.547 0.625 0.334
O 0.881 0.564 0.338
O 0.609 0.897 0.340
O 0.127 0.941 0.838
O 0.462 0.654 0.838
O 0.412 0.991 0.842
O 0.476 0.217 0.162
O 0.146 0.498 0.157
O 0.431 0.550 0.157
O 0.208 0.460 0.661
O 0.876 0.523 0.656
O 0.942 0.787 0.663
O 0.208 0.301 0.335
O 0.548 0.228 0.340
O 0.276 0.568 0.330
O 0.796 0.608 0.836
O 0.131 0.325 0.841
O 0.080 0.658 0.840
K has 5 or 6 O at 2.57–3.07 Å; Tl has 3 O at 2.45–2.58 Å; Sb has 6 O at 1.96–2.05 Å; Au has 2 O at 2.00–2.01 Å.
Volume 15.46 Å³/atom. Energy +0.4 meV/atom.
By those neighbours, the K polyhedra share corners and edges with one another and form chains and sheets; no two Tl share an anion; the Sb polyhedra share edges with one another and form sheets; no two Au share an anion. All the bonds between cations and anions together form a three-dimensional network.

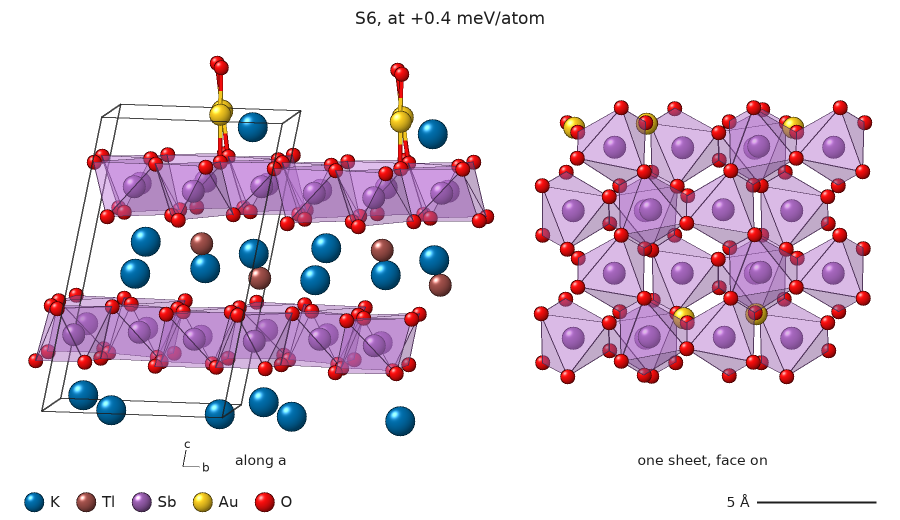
S6, at +0.4 meV/atom, seen along a (left) and as one sheet, face on (right), with its conventional cell outlined. Polyhedra are drawn round Sb, and the bonds of K and Tl are left out.

S7, with 60 atoms in the cell that was calculated:
P1; a 9.237, b 9.260, c 12.701, α 84.0, β 77.0, γ 60.2
K 0.038 0.318 0.462
K 0.674 0.329 0.536
K 0.006 0.659 0.539
K 0.180 0.310 0.029
K 0.360 0.664 0.461
K 0.347 0.991 0.536
K 0.663 0.111 0.005
K 0.702 0.994 0.463
Tl 0.565 0.521 0.019
Tl 0.870 0.675 0.959
Sb 0.430 0.325 0.264
Sb 0.944 0.999 0.740
Sb 0.766 0.326 0.255
Sb 0.608 0.000 0.745
Sb 0.765 0.658 0.258
Sb 0.277 0.328 0.743
Sb 0.100 0.653 0.252
Sb 0.946 0.327 0.747
Sb 0.096 0.995 0.252
Sb 0.614 0.657 0.738
Sb 0.439 0.991 0.252
Sb 0.280 0.657 0.746
Au 0.090 0.867 0.997
Au 0.413 0.891 0.995
O 0.122 0.868 0.835
O 0.838 0.200 0.832
O 0.790 0.919 0.830
O 0.870 0.125 0.346
O 0.806 0.457 0.348
O 0.539 0.392 0.352
O 0.046 0.126 0.652
O 0.108 0.793 0.656
O 0.772 0.062 0.650
O 0.715 0.530 0.168
O 0.999 0.196 0.165
O 0.659 0.252 0.170
O 0.453 0.201 0.835
O 0.173 0.533 0.834
O 0.120 0.258 0.836
O 0.199 0.462 0.352
O 0.137 0.793 0.338
O 0.871 0.730 0.346
O 0.373 0.461 0.652
O 0.440 0.126 0.652
O 0.106 0.393 0.652
O 0.052 0.861 0.159
O 0.332 0.524 0.169
O 0.999 0.575 0.167
O 0.789 0.540 0.828
O 0.506 0.866 0.834
O 0.460 0.584 0.830
O 0.534 0.793 0.346
O 0.467 0.124 0.352
O 0.210 0.053 0.340
O 0.701 0.800 0.654
O 0.779 0.456 0.650
O 0.437 0.728 0.650
O 0.387 0.196 0.168
O 0.670 0.862 0.166
O 0.334 0.917 0.158
K has 6 O at 2.55–3.05 Å; Tl has 5 O at 2.53–3.01 Å; Sb has 6 O at 1.96–2.07 Å; Au has 2 O at 2.01–2.03 Å.
Volume 15.31 Å³/atom. Energy +0.5 meV/atom.
By those neighbours, the K polyhedra share edges with one another and form isolated groups and sheets; the Tl polyhedra share corners with one another and form isolated groups; the Sb polyhedra share edges with one another and form sheets; no two Au share an anion. All the bonds between cations and anions together form a three-dimensional network.

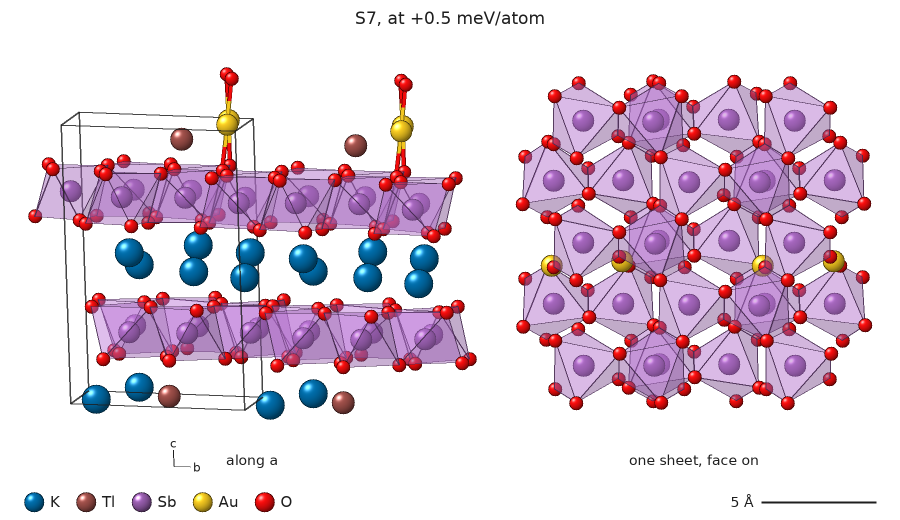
S7, at +0.5 meV/atom, seen along a (left) and as one sheet, face on (right), with its conventional cell outlined. Polyhedra are drawn round Sb, and the bonds of K and Tl are left out.

S8, with 60 atoms in the cell that was calculated:
P1; a 9.225, b 9.260, c 12.949, α 75.2, β 82.0, γ 60.1
K 0.168 0.993 0.741
K 0.775 0.973 0.290
K 0.776 0.337 0.209
K 0.253 0.601 0.742
K 0.441 0.647 0.287
K 0.441 0.159 0.780
K 0.432 0.015 0.206
K 0.775 0.821 0.721
Tl 0.099 0.320 0.305
Tl 0.105 0.676 0.195
Sb 0.779 0.075 0.997
Sb 0.775 0.745 0.998
Sb 0.762 0.583 0.501
Sb 0.107 0.577 0.502
Sb 0.445 0.746 0.994
Sb 0.442 0.416 0.001
Sb 0.436 0.242 0.501
Sb 0.768 0.237 0.504
Sb 0.107 0.417 0.997
Sb 0.110 0.074 0.002
Sb 0.101 0.914 0.494
Sb 0.435 0.911 0.502
Au 0.673 0.371 0.751
Au 0.992 0.394 0.752
O 0.904 0.513 0.086
O 0.366 0.648 0.910
O 0.638 0.751 0.589
O 0.985 0.031 0.912
O 0.232 0.402 0.415
O 0.905 0.672 0.416
O 0.571 0.785 0.088
O 0.237 0.455 0.088
O 0.970 0.470 0.593
O 0.653 0.317 0.910
O 0.026 0.753 0.587
O 0.835 0.406 0.417
O 0.844 0.846 0.089
O 0.031 0.315 0.910
O 0.307 0.417 0.591
O 0.648 0.708 0.906
O 0.899 0.077 0.406
O 0.569 0.345 0.412
O 0.174 0.185 0.084
O 0.576 0.182 0.086
O 0.637 0.134 0.591
O 0.312 0.983 0.910
O 0.686 0.419 0.591
O 0.506 0.074 0.410
O 0.514 0.515 0.088
O 0.702 0.981 0.910
O 0.972 0.082 0.586
O 0.319 0.363 0.914
O 0.566 0.743 0.409
O 0.237 0.015 0.407
O 0.905 0.114 0.091
O 0.244 0.842 0.090
O 0.299 0.811 0.586
O 0.983 0.649 0.908
O 0.360 0.082 0.592
O 0.177 0.738 0.409
K has 5 or 6 O at 2.57–3.05 Å (uncounted ones from 3.10); Tl has 3 O at 2.46–2.51 Å; Sb has 6 O at 1.95–2.05 Å; Au has 2 O at 2.00–2.01 Å.
Volume 15.46 Å³/atom. Energy +0.5 meV/atom.
By those neighbours, the K polyhedra share corners and edges with one another and form chains and sheets; no two Tl share an anion; the Sb polyhedra share edges with one another and form sheets; no two Au share an anion. All the bonds between cations and anions together form a three-dimensional network.

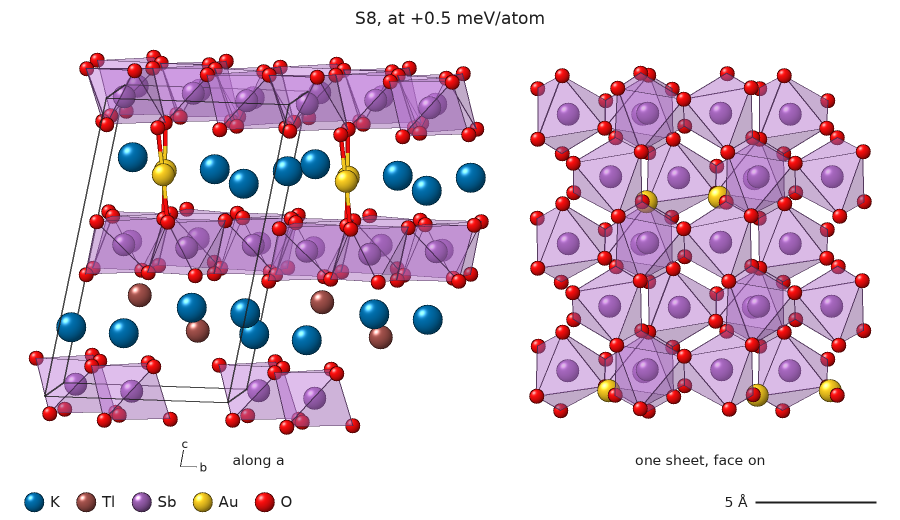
S8, at +0.5 meV/atom, seen along a (left) and as one sheet, face on (right), with its conventional cell outlined. Polyhedra are drawn round Sb, and the bonds of K and Tl are left out.

S9, with 60 atoms in the cell that was calculated:
P1; a 9.227, b 9.258, c 12.828, α 83.3, β 77.3, γ 60.1
K 0.930 0.490 0.991
K 0.996 0.332 0.461
K 0.464 0.670 0.030
K 0.508 0.311 0.971
K 0.976 0.668 0.542
K 0.663 0.997 0.459
K 0.237 0.098 0.993
K 0.302 0.989 0.540
Tl 0.634 0.330 0.553
Tl 0.346 0.654 0.442
Sb 0.241 0.327 0.744
Sb 0.060 0.002 0.253
Sb 0.906 0.328 0.752
Sb 0.393 0.002 0.249
Sb 0.574 0.660 0.752
Sb 0.396 0.330 0.248
Sb 0.244 0.656 0.756
Sb 0.732 0.329 0.243
Sb 0.908 0.997 0.752
Sb 0.734 0.658 0.253
Sb 0.568 0.992 0.752
Sb 0.065 0.658 0.247
Au 0.040 0.873 0.003
Au 0.696 0.896 0.004
O 0.009 0.871 0.162
O 0.967 0.202 0.160
O 0.294 0.918 0.165
O 0.004 0.128 0.660
O 0.732 0.460 0.661
O 0.064 0.398 0.657
O 0.830 0.127 0.336
O 0.104 0.794 0.336
O 0.168 0.066 0.343
O 0.750 0.530 0.841
O 0.802 0.198 0.838
O 0.086 0.253 0.836
O 0.347 0.202 0.158
O 0.294 0.535 0.159
O 0.624 0.259 0.157
O 0.342 0.460 0.660
O 0.064 0.793 0.670
O 0.396 0.734 0.666
O 0.169 0.461 0.340
O 0.439 0.128 0.339
O 0.501 0.402 0.335
O 0.086 0.867 0.843
O 0.142 0.525 0.838
O 0.422 0.581 0.843
O 0.681 0.539 0.160
O 0.630 0.870 0.162
O 0.959 0.589 0.162
O 0.672 0.793 0.661
O 0.402 0.124 0.656
O 0.733 0.058 0.665
O 0.503 0.798 0.337
O 0.773 0.457 0.339
O 0.838 0.730 0.342
O 0.416 0.196 0.837
O 0.471 0.862 0.842
O 0.749 0.919 0.844
K has 5 or 6 O at 2.57–3.05 Å; Tl has 3 O at 2.43–2.58 Å; Sb has 6 O at 1.96–2.05 Å; Au has 2 O at 2.00–2.01 Å.
Volume 15.45 Å³/atom. Energy +0.7 meV/atom.
By those neighbours, the K polyhedra share corners and edges with one another and form chains and sheets; no two Tl share an anion; the Sb polyhedra share edges with one another and form sheets; no two Au share an anion. All the bonds between cations and anions together form a three-dimensional network.

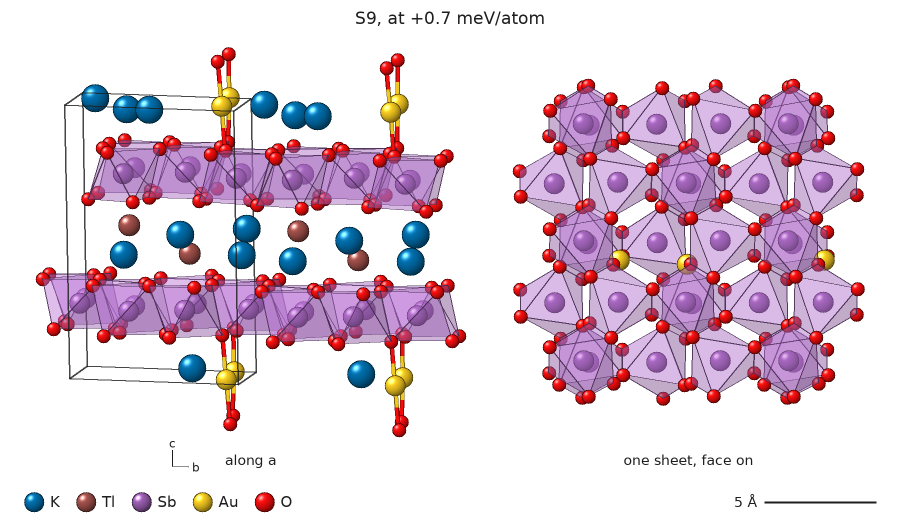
S9, at +0.7 meV/atom, seen along a (left) and as one sheet, face on (right), with its conventional cell outlined. Polyhedra are drawn round Sb, and the bonds of K and Tl are left out.

S10, with 60 atoms in the cell that was calculated:
P1; a 9.236, b 9.263, c 12.527, α 81.2, β 82.2, γ 60.2
K 0.286 0.761 0.263
K 0.983 0.832 0.790
K 0.661 0.843 0.714
K 0.998 0.631 0.234
K 0.326 0.165 0.785
K 0.004 0.168 0.709
K 0.663 0.489 0.787
K 0.329 0.510 0.714
Tl 0.627 0.417 0.216
Tl 0.077 0.215 0.277
Sb 0.018 0.539 0.511
Sb 0.635 0.794 0.999
Sb 0.353 0.213 0.499
Sb 0.631 0.136 0.996
Sb 0.355 0.868 0.510
Sb 0.975 0.130 0.996
Sb 0.688 0.541 0.503
Sb 0.969 0.467 0.989
Sb 0.682 0.212 0.508
Sb 0.300 0.466 0.998
Sb 0.020 0.869 0.507
Sb 0.302 0.799 0.989
Au 0.819 0.032 0.254
Au 0.495 0.003 0.251
O 0.882 0.325 0.080
O 0.874 0.056 0.595
O 0.826 0.630 0.419
O 0.109 0.947 0.901
O 0.830 0.043 0.090
O 0.547 0.991 0.090
O 0.608 0.396 0.598
O 0.709 0.945 0.911
O 0.500 0.324 0.085
O 0.154 0.353 0.415
O 0.438 0.014 0.412
O 0.206 0.795 0.602
O 0.218 0.658 0.084
O 0.213 0.391 0.597
O 0.159 0.959 0.420
O 0.783 0.205 0.907
O 0.114 0.548 0.901
O 0.158 0.382 0.084
O 0.942 0.726 0.601
O 0.047 0.278 0.900
O 0.829 0.651 0.084
O 0.488 0.682 0.419
O 0.779 0.344 0.419
O 0.542 0.124 0.594
O 0.442 0.279 0.905
O 0.547 0.724 0.599
O 0.494 0.300 0.414
O 0.168 0.986 0.083
O 0.447 0.883 0.903
O 0.495 0.706 0.083
O 0.281 0.062 0.591
O 0.381 0.609 0.902
O 0.776 0.616 0.900
O 0.822 0.016 0.415
O 0.103 0.682 0.418
O 0.875 0.456 0.600
K has 6 O at 2.54–3.04 Å; Tl has 5 O at 2.56–3.00 Å; Sb has 6 O at 1.95–2.06 Å; Au has 2 O at 2.01–2.03 Å.
Volume 15.27 Å³/atom. Energy +0.7 meV/atom.
By those neighbours, the K polyhedra share edges with one another and form isolated groups and sheets; the Tl polyhedra share edges with one another and form isolated groups; the Sb polyhedra share edges with one another and form sheets; no two Au share an anion. All the bonds between cations and anions together form a three-dimensional network.

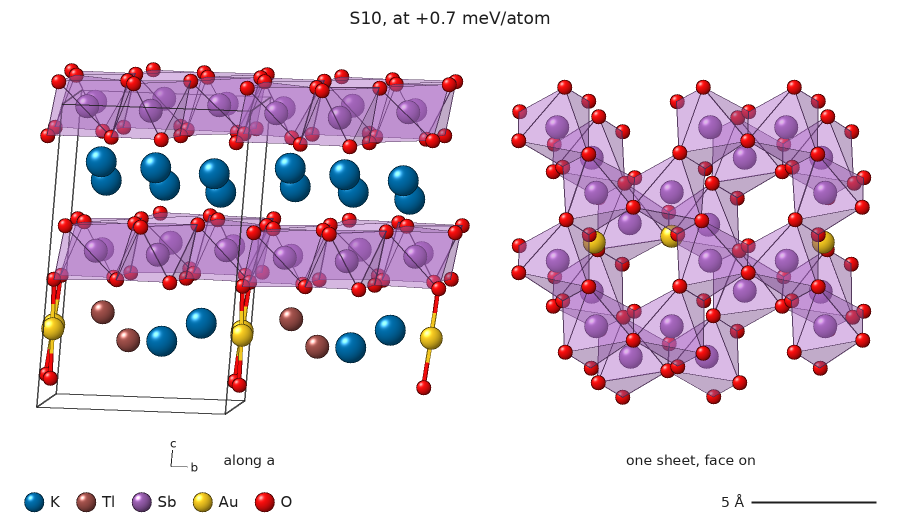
S10, at +0.7 meV/atom, seen along a (left) and as one sheet, face on (right), with its conventional cell outlined. Polyhedra are drawn round Sb, and the bonds of K and Tl are left out.

S11, with 60 atoms in the cell that was calculated:
P1; a 9.229, b 9.266, c 12.862, α 75.2, β 82.1, γ 60.2
K 0.168 0.993 0.739
K 0.772 0.973 0.287
K 0.771 0.336 0.211
K 0.253 0.598 0.740
K 0.440 0.647 0.284
K 0.432 0.012 0.207
K 0.773 0.819 0.721
K 0.104 0.672 0.210
Tl 0.438 0.158 0.790
Tl 0.098 0.311 0.302
Sb 0.778 0.073 0.000
Sb 0.773 0.743 0.002
Sb 0.761 0.579 0.498
Sb 0.104 0.575 0.497
Sb 0.442 0.744 0.997
Sb 0.439 0.414 0.005
Sb 0.433 0.240 0.495
Sb 0.766 0.234 0.500
Sb 0.104 0.417 0.001
Sb 0.107 0.072 0.006
Sb 0.098 0.911 0.489
Sb 0.433 0.909 0.497
Au 0.671 0.366 0.751
Au 0.992 0.392 0.752
O 0.901 0.511 0.090
O 0.365 0.645 0.912
O 0.636 0.750 0.586
O 0.982 0.031 0.914
O 0.231 0.405 0.405
O 0.904 0.667 0.410
O 0.569 0.782 0.092
O 0.235 0.451 0.093
O 0.968 0.469 0.590
O 0.649 0.314 0.912
O 0.025 0.750 0.582
O 0.833 0.404 0.414
O 0.840 0.845 0.094
O 0.030 0.313 0.911
O 0.306 0.417 0.583
O 0.645 0.707 0.909
O 0.897 0.077 0.401
O 0.568 0.343 0.407
O 0.171 0.183 0.087
O 0.575 0.180 0.090
O 0.636 0.128 0.585
O 0.310 0.982 0.913
O 0.685 0.414 0.590
O 0.503 0.072 0.403
O 0.510 0.513 0.092
O 0.699 0.979 0.912
O 0.971 0.078 0.582
O 0.316 0.362 0.916
O 0.565 0.740 0.405
O 0.237 0.009 0.400
O 0.903 0.112 0.095
O 0.242 0.841 0.093
O 0.298 0.807 0.581
O 0.980 0.648 0.911
O 0.352 0.084 0.584
O 0.168 0.740 0.400
K has 5 or 6 O at 2.55–3.03 Å; Tl has 3 or 5 O at 2.49–3.01 Å (uncounted ones from 3.07); Sb has 6 O at 1.96–2.06 Å; Au has 2 O at 2.01–2.02 Å.
Volume 15.37 Å³/atom. Energy +0.8 meV/atom.
By those neighbours, the K polyhedra share corners and edges with one another and form isolated groups and sheets; no two Tl share an anion; the Sb polyhedra share edges with one another and form sheets; no two Au share an anion. All the bonds between cations and anions together form a three-dimensional network.

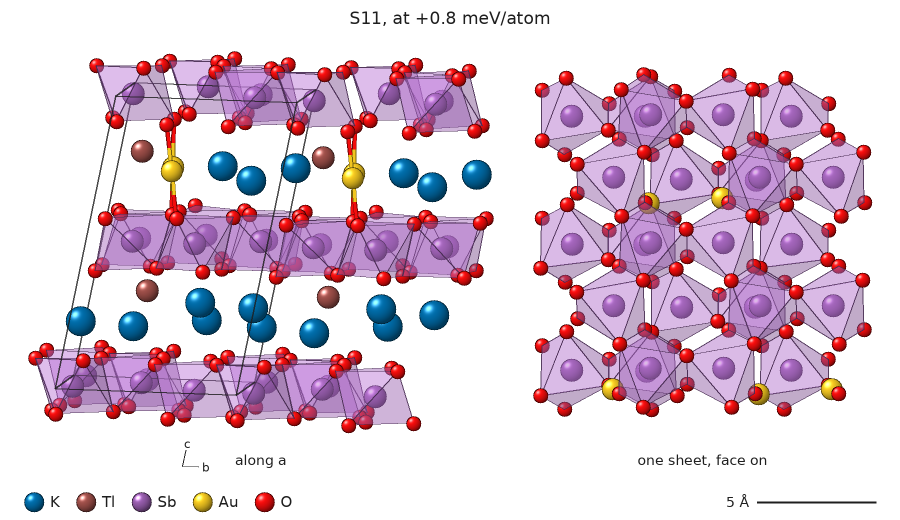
S11, at +0.8 meV/atom, seen along a (left) and as one sheet, face on (right), with its conventional cell outlined. Polyhedra are drawn round Sb, and the bonds of K and Tl are left out.

S12, with 60 atoms in the cell that was calculated:
P1; a 9.227, b 9.256, c 12.945, α 75.4, β 82.1, γ 60.1
K 0.527 0.083 0.008
K 0.685 0.365 0.458
K 0.005 0.863 0.030
K 0.671 0.007 0.541
K 0.338 0.524 0.971
K 0.347 0.673 0.544
K 0.611 0.693 0.009
K 0.009 0.705 0.460
Tl 0.331 0.048 0.448
Tl 0.013 0.334 0.555
Sb 0.680 0.771 0.256
Sb 0.006 0.935 0.752
Sb 0.674 0.110 0.248
Sb 0.002 0.608 0.754
Sb 0.347 0.443 0.249
Sb 0.670 0.609 0.748
Sb 0.347 0.772 0.249
Sb 0.673 0.265 0.751
Sb 0.016 0.105 0.249
Sb 0.341 0.267 0.749
Sb 0.012 0.449 0.244
Sb 0.337 0.934 0.757
Au 0.789 0.289 0.997
Au 0.108 0.312 0.998
O 0.131 0.976 0.844
O 0.797 0.035 0.840
O 0.077 0.702 0.842
O 0.874 0.015 0.336
O 0.547 0.279 0.339
O 0.607 0.946 0.344
O 0.876 0.168 0.661
O 0.211 0.893 0.665
O 0.937 0.836 0.660
O 0.476 0.269 0.159
O 0.812 0.213 0.157
O 0.752 0.934 0.164
O 0.797 0.648 0.839
O 0.469 0.697 0.841
O 0.750 0.367 0.839
O 0.543 0.672 0.344
O 0.213 0.944 0.341
O 0.275 0.611 0.341
O 0.538 0.839 0.663
O 0.877 0.566 0.660
O 0.611 0.496 0.663
O 0.143 0.932 0.163
O 0.480 0.877 0.165
O 0.423 0.602 0.159
O 0.463 0.320 0.836
O 0.130 0.366 0.839
O 0.417 0.035 0.840
O 0.214 0.337 0.333
O 0.884 0.612 0.340
O 0.943 0.282 0.330
O 0.205 0.501 0.664
O 0.543 0.233 0.657
O 0.263 0.168 0.666
O 0.808 0.605 0.162
O 0.145 0.551 0.158
O 0.096 0.265 0.157
K has 5 or 6 O at 2.56–3.05 Å; Tl has 3 O at 2.45–2.55 Å; Sb has 6 O at 1.96–2.05 Å; Au has 2 O at 2.00–2.01 Å.
Volume 15.46 Å³/atom. Energy +0.9 meV/atom.
By those neighbours, the K polyhedra share corners and edges with one another and form chains and sheets; no two Tl share an anion; the Sb polyhedra share edges with one another and form sheets; no two Au share an anion. All the bonds between cations and anions together form a three-dimensional network.

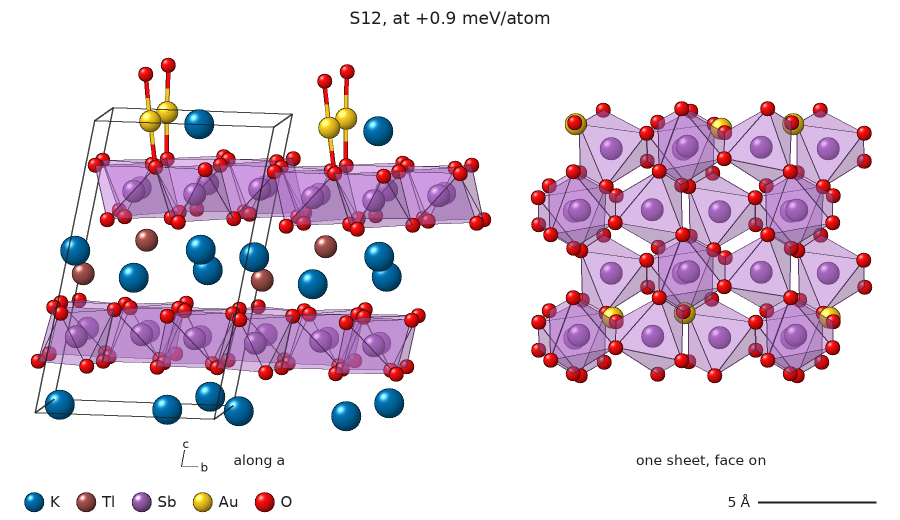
S12, at +0.9 meV/atom, seen along a (left) and as one sheet, face on (right), with its conventional cell outlined. Polyhedra are drawn round Sb, and the bonds of K and Tl are left out.

S13, with 60 atoms in the cell that was calculated:
P1; a 9.242, b 9.252, c 12.533, α 81.1, β 81.9, γ 60.2
K 0.838 0.351 0.209
K 0.217 0.431 0.661
K 0.540 0.418 0.738
K 0.883 0.753 0.732
K 0.889 0.097 0.662
K 0.222 0.074 0.735
K 0.175 0.015 0.170
K 0.564 0.752 0.657
Tl 0.532 0.247 0.176
Tl 0.638 0.808 0.222
Sb 0.581 0.455 0.456
Sb 0.915 0.454 0.458
Sb 0.859 0.385 0.936
Sb 0.190 0.381 0.946
Sb 0.188 0.723 0.944
Sb 0.531 0.717 0.944
Sb 0.526 0.052 0.936
Sb 0.858 0.051 0.946
Sb 0.914 0.799 0.446
Sb 0.243 0.797 0.453
Sb 0.247 0.126 0.451
Sb 0.578 0.124 0.460
Au 0.054 0.588 0.199
Au 0.381 0.609 0.202
O 0.775 0.245 0.031
O 0.724 0.572 0.031
O 0.666 0.533 0.849
O 0.999 0.599 0.360
O 0.050 0.293 0.031
O 0.719 0.546 0.368
O 0.104 0.576 0.038
O 0.055 0.911 0.033
O 0.000 0.865 0.853
O 0.266 0.531 0.859
O 0.386 0.627 0.038
O 0.003 0.469 0.850
O 0.439 0.911 0.028
O 0.384 0.237 0.031
O 0.385 0.599 0.363
O 0.604 0.863 0.847
O 0.714 0.968 0.032
O 0.340 0.791 0.855
O 0.842 0.647 0.540
O 0.774 0.976 0.545
O 0.714 0.937 0.364
O 0.939 0.195 0.849
O 0.102 0.710 0.540
O 0.672 0.134 0.849
O 0.167 0.981 0.544
O 0.105 0.309 0.547
O 0.048 0.267 0.365
O 0.334 0.934 0.362
O 0.435 0.040 0.548
O 0.055 0.884 0.359
O 0.500 0.313 0.551
O 0.433 0.645 0.542
O 0.334 0.202 0.848
O 0.668 0.265 0.370
O 0.765 0.383 0.552
O 0.385 0.219 0.369
K has 5 or 6 O at 2.54–2.95 Å; Tl has 4 or 5 O at 2.46–3.00 Å (uncounted ones from 3.01); Sb has 6 O at 1.96–2.05 Å; Au has 2 O at 2.01–2.03 Å.
Volume 15.27 Å³/atom. Energy +1.0 meV/atom.
By those neighbours, the K polyhedra share corners and edges with one another and form isolated groups and sheets; no two Tl share an anion; the Sb polyhedra share edges with one another and form sheets; no two Au share an anion. All the bonds between cations and anions together form a three-dimensional network.

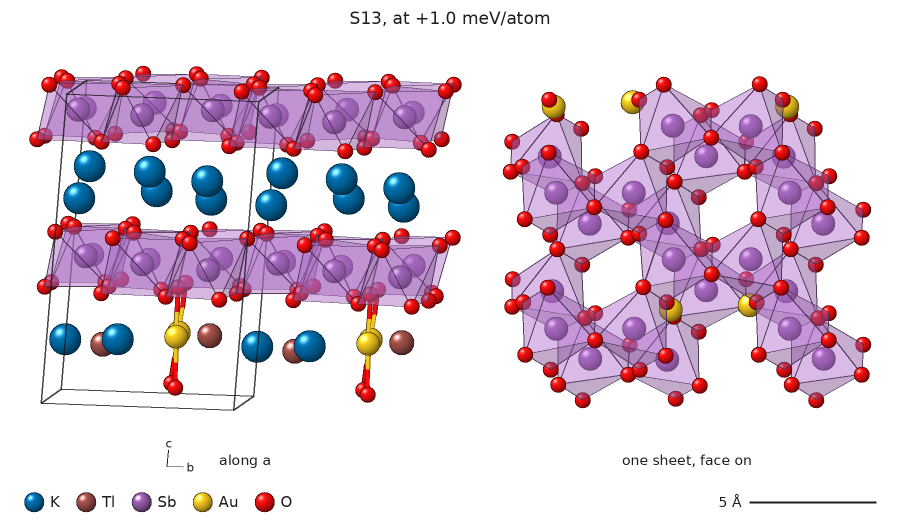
S13, at +1.0 meV/atom, seen along a (left) and as one sheet, face on (right), with its conventional cell outlined. Polyhedra are drawn round Sb, and the bonds of K and Tl are left out.

S14, with 60 atoms in the cell that was calculated:
P1; a 9.226, b 9.260, c 12.829, α 84.0, β 77.3, γ 60.1
K 0.578 0.493 0.009
K 0.672 0.333 0.538
K 0.866 0.670 0.970
K 0.004 0.657 0.544
K 0.180 0.312 0.029
K 0.361 0.670 0.458
K 0.664 0.101 0.006
K 0.702 0.992 0.460
Tl 0.044 0.318 0.447
Tl 0.333 0.000 0.555
Sb 0.432 0.327 0.256
Sb 0.939 0.000 0.748
Sb 0.767 0.328 0.247
Sb 0.606 0.001 0.751
Sb 0.766 0.660 0.248
Sb 0.272 0.331 0.752
Sb 0.100 0.656 0.246
Sb 0.940 0.330 0.757
Sb 0.095 0.997 0.248
Sb 0.609 0.659 0.747
Sb 0.441 0.992 0.247
Sb 0.276 0.658 0.753
Au 0.088 0.871 0.998
Au 0.408 0.896 0.996
O 0.119 0.871 0.839
O 0.832 0.202 0.839
O 0.787 0.918 0.835
O 0.868 0.128 0.339
O 0.810 0.458 0.339
O 0.539 0.399 0.343
O 0.044 0.126 0.665
O 0.102 0.794 0.663
O 0.767 0.065 0.656
O 0.723 0.529 0.158
O 0.999 0.197 0.160
O 0.660 0.255 0.162
O 0.452 0.202 0.840
O 0.171 0.534 0.842
O 0.116 0.259 0.844
O 0.200 0.462 0.344
O 0.139 0.794 0.333
O 0.872 0.730 0.338
O 0.370 0.461 0.660
O 0.433 0.128 0.660
O 0.097 0.400 0.664
O 0.048 0.866 0.158
O 0.331 0.527 0.164
O 0.999 0.581 0.159
O 0.780 0.540 0.840
O 0.499 0.870 0.838
O 0.453 0.589 0.838
O 0.536 0.790 0.335
O 0.477 0.124 0.341
O 0.209 0.060 0.332
O 0.698 0.799 0.662
O 0.770 0.456 0.662
O 0.432 0.731 0.659
O 0.387 0.198 0.163
O 0.670 0.863 0.158
O 0.332 0.918 0.156
K has 5 or 6 O at 2.56–3.05 Å (uncounted ones from 3.13); Tl has 3 O at 2.46–2.54 Å; Sb has 6 O at 1.95–2.05 Å; Au has 2 O at 2.00–2.01 Å.
Volume 15.45 Å³/atom. Energy +1.0 meV/atom.
By those neighbours, the K polyhedra share corners and edges with one another and form chains and sheets; no two Tl share an anion; the Sb polyhedra share edges with one another and form sheets; no two Au share an anion. All the bonds between cations and anions together form a three-dimensional network.

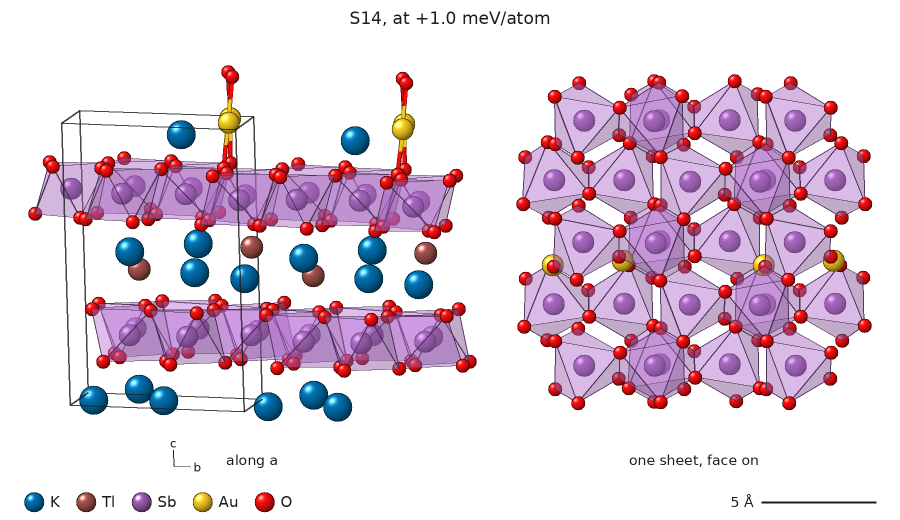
S14, at +1.0 meV/atom, seen along a (left) and as one sheet, face on (right), with its conventional cell outlined. Polyhedra are drawn round Sb, and the bonds of K and Tl are left out.

S15, with 60 atoms in the cell that was calculated:
P1; a 9.252, b 9.259, c 12.540, α 80.7, β 81.9, γ 60.1
K 0.844 0.346 0.211
K 0.219 0.430 0.659
K 0.541 0.417 0.736
K 0.883 0.752 0.731
K 0.888 0.098 0.661
K 0.221 0.075 0.734
K 0.626 0.819 0.222
K 0.563 0.754 0.655
Tl 0.528 0.258 0.176
Tl 0.180 0.999 0.164
Sb 0.580 0.458 0.455
Sb 0.913 0.457 0.456
Sb 0.861 0.382 0.936
Sb 0.192 0.377 0.946
Sb 0.190 0.719 0.943
Sb 0.534 0.713 0.944
Sb 0.529 0.049 0.937
Sb 0.859 0.049 0.946
Sb 0.911 0.802 0.446
Sb 0.240 0.800 0.455
Sb 0.246 0.129 0.451
Sb 0.577 0.127 0.459
Au 0.059 0.585 0.199
Au 0.376 0.617 0.202
O 0.777 0.241 0.031
O 0.726 0.568 0.031
O 0.667 0.531 0.848
O 0.998 0.603 0.359
O 0.053 0.289 0.030
O 0.718 0.549 0.366
O 0.109 0.571 0.038
O 0.058 0.906 0.032
O 0.000 0.863 0.853
O 0.268 0.529 0.858
O 0.387 0.626 0.037
O 0.005 0.468 0.850
O 0.446 0.904 0.031
O 0.386 0.233 0.031
O 0.381 0.605 0.363
O 0.605 0.862 0.847
O 0.716 0.964 0.033
O 0.341 0.791 0.855
O 0.840 0.649 0.538
O 0.772 0.977 0.546
O 0.712 0.942 0.364
O 0.939 0.193 0.849
O 0.100 0.712 0.541
O 0.672 0.132 0.849
O 0.166 0.983 0.546
O 0.104 0.312 0.546
O 0.047 0.270 0.366
O 0.336 0.934 0.365
O 0.433 0.044 0.548
O 0.052 0.889 0.361
O 0.501 0.314 0.550
O 0.432 0.645 0.543
O 0.335 0.199 0.848
O 0.665 0.270 0.369
O 0.764 0.385 0.551
O 0.383 0.222 0.368
K has 5 or 6 O at 2.53–2.96 Å; Tl has 4 or 5 O at 2.48–2.92 Å; Sb has 6 O at 1.96–2.05 Å; Au has 2 O at 2.01–2.04 Å.
Volume 15.29 Å³/atom. Energy +1.0 meV/atom.
By those neighbours, the K polyhedra share corners and edges with one another and form isolated groups and sheets; no two Tl share an anion; the Sb polyhedra share edges with one another and form sheets; no two Au share an anion. All the bonds between cations and anions together form a three-dimensional network.

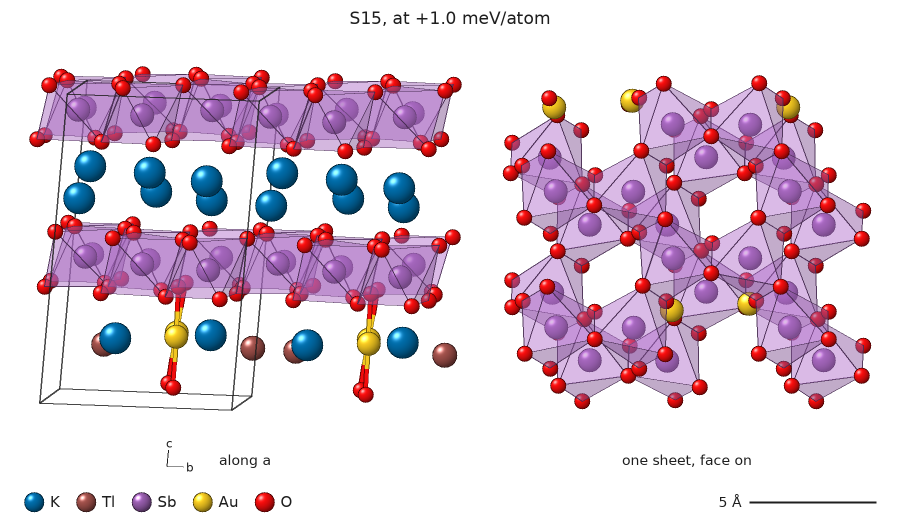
S15, at +1.0 meV/atom, seen along a (left) and as one sheet, face on (right), with its conventional cell outlined. Polyhedra are drawn round Sb, and the bonds of K and Tl are left out.

S16, with 60 atoms in the cell that was calculated:
P1; a 9.228, b 9.268, c 12.862, α 75.2, β 82.1, γ 60.2
K 0.170 0.997 0.739
K 0.770 0.336 0.211
K 0.250 0.602 0.743
K 0.441 0.648 0.285
K 0.436 0.011 0.208
K 0.098 0.318 0.289
K 0.773 0.820 0.721
K 0.105 0.674 0.211
Tl 0.771 0.971 0.301
Tl 0.440 0.160 0.791
Sb 0.779 0.074 0.999
Sb 0.775 0.743 0.003
Sb 0.762 0.579 0.499
Sb 0.107 0.575 0.498
Sb 0.444 0.744 0.999
Sb 0.440 0.414 0.007
Sb 0.433 0.243 0.496
Sb 0.767 0.237 0.501
Sb 0.105 0.416 0.002
Sb 0.108 0.073 0.006
Sb 0.101 0.912 0.489
Sb 0.433 0.910 0.498
Au 0.671 0.368 0.752
Au 0.993 0.393 0.753
O 0.905 0.511 0.094
O 0.364 0.646 0.915
O 0.637 0.751 0.585
O 0.985 0.031 0.913
O 0.232 0.407 0.406
O 0.906 0.667 0.411
O 0.571 0.781 0.094
O 0.238 0.446 0.097
O 0.969 0.470 0.591
O 0.649 0.316 0.912
O 0.025 0.752 0.582
O 0.834 0.405 0.414
O 0.846 0.844 0.091
O 0.034 0.313 0.912
O 0.307 0.418 0.585
O 0.647 0.704 0.911
O 0.899 0.078 0.401
O 0.569 0.344 0.407
O 0.170 0.184 0.091
O 0.575 0.180 0.088
O 0.638 0.130 0.585
O 0.312 0.982 0.914
O 0.686 0.416 0.590
O 0.504 0.073 0.405
O 0.510 0.514 0.094
O 0.700 0.979 0.912
O 0.972 0.079 0.583
O 0.316 0.364 0.917
O 0.566 0.741 0.406
O 0.238 0.010 0.401
O 0.902 0.119 0.092
O 0.243 0.843 0.095
O 0.299 0.808 0.583
O 0.981 0.646 0.912
O 0.355 0.085 0.584
O 0.169 0.741 0.401
K has 5 or 6 O at 2.56–3.03 Å; Tl has 3 or 5 O at 2.48–3.00 Å (uncounted ones from 3.07); Sb has 6 O at 1.96–2.06 Å; Au has 2 O at 2.00–2.02 Å.
Volume 15.37 Å³/atom. Energy +1.1 meV/atom.
By those neighbours, the K polyhedra share corners and edges with one another and form isolated groups and sheets; no two Tl share an anion; the Sb polyhedra share edges with one another and form sheets; no two Au share an anion. All the bonds between cations and anions together form a three-dimensional network.

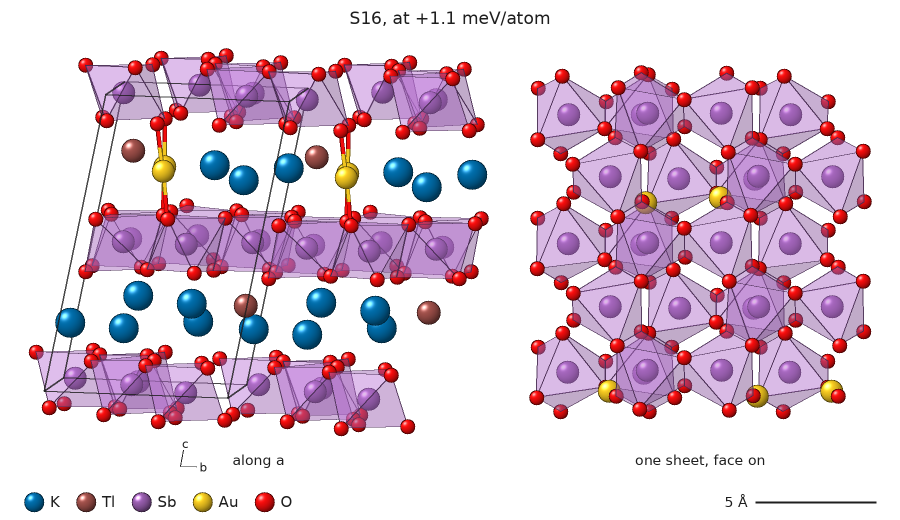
S16, at +1.1 meV/atom, seen along a (left) and as one sheet, face on (right), with its conventional cell outlined. Polyhedra are drawn round Sb, and the bonds of K and Tl are left out.

S23, with 60 atoms in the cell that was calculated:
P1; a 9.218, b 9.263, c 12.658, α 90.8, β 96.9, γ 119.8
K 0.040 0.972 0.738
K 0.109 0.007 0.292
K 0.086 0.658 0.212
K 0.559 0.756 0.738
K 0.242 0.367 0.766
K 0.450 0.681 0.293
K 0.978 0.583 0.767
K 0.429 0.333 0.212
Tl 0.777 0.335 0.310
Tl 0.752 0.004 0.195
Sb 0.051 0.308 0.005
Sb 0.043 0.971 0.002
Sb 0.831 0.032 0.503
Sb 0.161 0.369 0.501
Sb 0.712 0.641 0.000
Sb 0.710 0.312 0.998
Sb 0.496 0.373 0.507
Sb 0.825 0.697 0.501
Sb 0.371 0.966 0.999
Sb 0.378 0.642 0.001
Sb 0.161 0.699 0.507
Sb 0.487 0.027 0.503
Au 0.773 0.170 0.752
Au 0.454 0.168 0.751
O 0.266 0.054 0.091
O 0.770 0.502 0.912
O 0.720 0.123 0.593
O 0.152 0.496 0.914
O 0.274 0.286 0.414
O 0.936 0.225 0.415
O 0.933 0.785 0.093
O 0.479 0.169 0.910
O 0.055 0.174 0.589
O 0.820 0.217 0.911
O 0.109 0.507 0.595
O 0.878 0.889 0.412
O 0.996 0.117 0.094
O 0.428 0.830 0.911
O 0.386 0.459 0.593
O 0.820 0.834 0.911
O 0.939 0.615 0.413
O 0.603 0.553 0.411
O 0.329 0.784 0.093
O 0.929 0.383 0.088
O 0.720 0.509 0.592
O 0.488 0.558 0.912
O 0.772 0.840 0.591
O 0.541 0.223 0.420
O 0.656 0.449 0.088
O 0.102 0.167 0.916
O 0.048 0.782 0.592
O 0.598 0.116 0.081
O 0.608 0.956 0.417
O 0.267 0.886 0.413
O 0.271 0.455 0.095
O 0.601 0.724 0.092
O 0.388 0.841 0.593
O 0.147 0.881 0.912
O 0.430 0.170 0.592
O 0.208 0.558 0.412
K has 6 O at 2.56–3.08 Å; Tl has 3 O at 2.45–2.51 Å; Sb has 6 O at 1.96–2.06 Å; Au has 2 O at 2.00–2.01 Å.
Volume 15.46 Å³/atom. Energy +1.4 meV/atom.
By those neighbours, the K polyhedra share edges with one another and form chains and sheets; no two Tl share an anion; the Sb polyhedra share edges with one another and form sheets; no two Au share an anion. All the bonds between cations and anions together form a three-dimensional network.

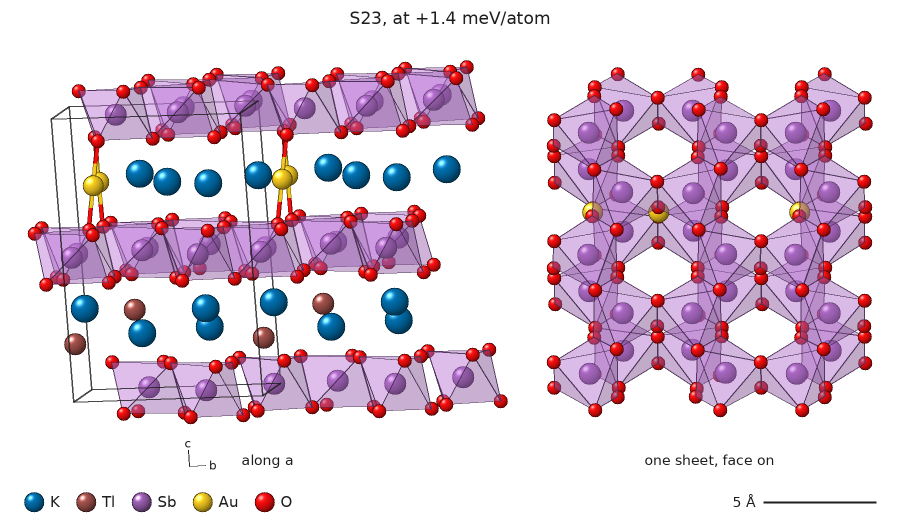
S23, at +1.4 meV/atom, seen along a (left) and as one sheet, face on (right), with its conventional cell outlined. Polyhedra are drawn round Sb, and the bonds of K and Tl are left out.

S24, with 60 atoms in the cell that was calculated:
P1; a 9.224, b 9.266, c 12.726, α 83.1, β 76.0, γ 60.2
K 0.365 0.225 0.710
K 0.456 0.367 0.251
K 0.673 0.225 0.790
K 0.687 0.563 0.713
K 0.000 0.559 0.787
K 0.025 0.889 0.715
K 0.178 0.219 0.251
K 0.333 0.891 0.788
Tl 0.301 0.814 0.250
Tl 0.815 0.578 0.250
Sb 0.932 0.228 0.994
Sb 0.268 0.224 0.991
Sb 0.761 0.229 0.503
Sb 0.765 0.885 0.505
Sb 0.266 0.554 0.996
Sb 0.599 0.554 0.997
Sb 0.095 0.555 0.501
Sb 0.091 0.225 0.514
Sb 0.595 0.889 0.992
Sb 0.936 0.884 0.000
Sb 0.422 0.890 0.505
Sb 0.427 0.555 0.508
Au 0.928 0.018 0.251
Au 0.640 0.962 0.250
O 0.499 0.089 0.899
O 0.367 0.624 0.088
O 0.587 0.354 0.416
O 0.984 0.017 0.088
O 0.935 0.756 0.595
O 0.668 0.089 0.590
O 0.231 0.424 0.901
O 0.563 0.753 0.902
O 0.873 0.017 0.413
O 0.702 0.351 0.086
O 0.585 0.968 0.413
O 0.926 0.156 0.601
O 0.163 0.156 0.901
O 0.694 0.967 0.088
O 0.917 0.686 0.415
O 0.315 0.348 0.083
O 0.266 0.087 0.601
O 0.994 0.428 0.600
O 0.828 0.825 0.908
O 0.828 0.425 0.901
O 0.201 0.348 0.418
O 0.030 0.681 0.087
O 0.921 0.303 0.420
O 0.260 0.491 0.597
O 0.497 0.489 0.904
O 0.034 0.301 0.082
O 0.245 0.022 0.421
O 0.641 0.689 0.085
O 0.597 0.422 0.600
O 0.329 0.756 0.599
O 0.896 0.085 0.911
O 0.164 0.758 0.906
O 0.529 0.688 0.416
O 0.364 0.019 0.081
O 0.259 0.625 0.413
O 0.595 0.827 0.593
K has 6 O at 2.55–2.99 Å; Tl has 6 O at 2.63–3.07 Å; Sb has 6 O at 1.96–2.06 Å; Au has 2 O at 2.01 Å.
Volume 15.27 Å³/atom. Energy +1.4 meV/atom.
By those neighbours, the K polyhedra share edges with one another and form isolated groups and sheets; the Tl polyhedra share edges with one another and form isolated groups; the Sb polyhedra share edges with one another and form sheets; no two Au share an anion. All the bonds between cations and anions together form a three-dimensional network.

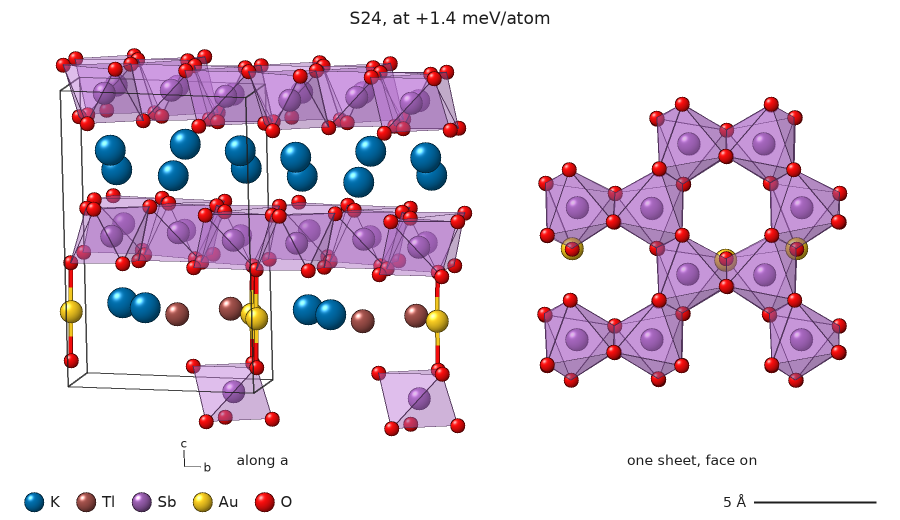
S24, at +1.4 meV/atom, seen along a (left) and as one sheet, face on (right), with its conventional cell outlined. Polyhedra are drawn round Sb, and the bonds of K and Tl are left out.

The lowest state's formation energy from the elements is -1.613 eV per atom. It lies at +35.6 meV/atom against the lowest mixture of the competing phases that were tried. At 0 K in this potential, K4TlSb6AuO18 is unstable against decomposition into KSbO3, TlSbO3, Au, KSb5O13 and TlSbO4. In this potential, at 100 K K4TlSb6AuO18 is unstable, and would split into Au, KSb5O13, KSbO3, TlSbO3 and TlSbO4; at 200, 300, 450, 600 and 750 K it is unstable, and would split into Au, K2Sb4O11, KSbO3, TlSbO3 and TlSbO4; at 900 K it is unstable, and would split into Au, K2Sb4O11, KSbO3, TlSbO3 and O2 gas.
